# Phonon polaritons: Mg3TeI10, polymorph S1

The nominal charges in Mg3TeI10 are Mg +2, Te +4 and I -1.

The modes are from r²SCAN+rVV10, and the response to a field from r²SCAN, in our DFT code.

Light and a polar vibration of the same frequency mix into a phonon polariton. Its wave vector is k = 2πν√ε(ν), where ε(ν) is ε∞ plus each mode's S/(ν₀² − ν²). The strengths S follow from the Born charges and the modes, and are printed in the log of the infrared spectrum.

With ε∞ of 5.397, 5.243 and 4.400 along x, y and z, and without damping, these give the following. A dash marks a negative permittivity, at which no wave travels. Only the diagonal is used, which is approximate in a crystal of this low symmetry.

| cm⁻¹ | ε xx | ε yy | ε zz | k/2π along x, y, z's fields (cm⁻¹) |
| --- | --- | --- | --- | --- |
| 5.4 | 11.47 | 9.98 | 5.36 | 18 17 12 |
| 10.4 | 11.51 | 10.01 | 5.36 | 35 33 24 |
| 15.4 | 11.61 | 10.06 | 5.38 | 52 49 36 |
| 20.4 | 11.66 | 10.13 | 5.39 | 70 65 47 |
| 25.4 | 11.83 | 10.25 | 5.42 | 87 81 59 |
| 30.4 | 12.11 | 10.43 | 5.50 | 106 98 71 |
| 35.4 | 14.01 | 10.84 | 7.15 | 132 117 95 |
| 40.4 | 12.52 | -3.43 | 5.25 | 143 – 93 |
| 45.4 | 9.88 | 10.13 | 5.03 | 143 144 102 |
| 50.4 | 12.43 | 10.57 | 5.27 | 178 164 116 |
| 55.4 | 11.03 | 10.99 | 5.30 | 184 184 128 |
| 60.4 | 12.77 | 11.57 | 5.35 | 216 205 140 |
| 65.4 | 14.09 | 11.76 | 5.37 | 246 224 152 |
| 70.4 | 12.35 | 13.03 | 5.42 | 247 254 164 |
| 75.4 | 12.56 | 5.21 | 5.46 | 267 172 176 |
| 80.4 | 14.75 | 16.44 | 5.40 | 309 326 187 |
| 85.4 | 16.28 | 29.53 | 5.48 | 345 464 200 |
| 90.4 | 20.62 | -10.11 | 5.54 | 411 – 213 |
| 95.4 | 121.86 | 3.84 | 5.60 | 1053 187 226 |
| 100.4 | 10.21 | 7.09 | 5.65 | 321 267 239 |
| 105.4 | 15.31 | 9.82 | 5.75 | 412 330 253 |
| 110.4 | 21.43 | 6.37 | 5.94 | 511 279 269 |
| 115.4 | 34.79 | 8.86 | 6.40 | 681 344 292 |
| 120.4 | 355.34 | 9.95 | 17.40 | 2270 380 502 |
| 125.4 | -20.28 | 10.91 | 4.56 | – 414 268 |
| 130.4 | -3.71 | 11.93 | 5.16 | – 450 296 |
| 135.4 | 2.07 | 13.16 | 5.40 | 195 491 315 |
| 140.4 | 5.47 | 14.75 | 5.57 | 328 539 331 |
| 145.4 | 8.17 | 17.07 | 5.72 | 416 601 348 |
| 150.4 | 10.91 | 21.02 | 5.88 | 497 690 365 |
| 155.4 | 14.39 | 30.64 | 6.10 | 590 860 384 |
| 160.4 | 20.09 | -204.00 | 6.41 | 719 – 406 |
| 165.4 | 39.73 | 29.49 | 6.99 | 1043 898 437 |
| 170.4 | 38.86 | -9.80 | 8.85 | 1062 – 507 |
| 175.4 | 516.50 | 2668.62 | -3.85 | 3986 9061 – |
| 180.4 | -27.00 | -24.19 | 3.92 | – – 357 |
| 185.4 | -12.96 | -9.48 | 5.03 | – – 416 |
| 190.4 | -7.06 | 1.41 | 5.76 | – 226 457 |
| 195.4 | -3.52 | 120.63 | 6.32 | – 2146 491 |
| 200.4 | -0.20 | -6.77 | 7.95 | – – 565 |
| 205.4 | -11.92 | -5.11 | -2.68 | – – – |
| 210.4 | -2.57 | -2.69 | 4.62 | – – 452 |
| 215.4 | -0.83 | -1.40 | 5.88 | – – 522 |
| 220.4 | 0.49 | -0.51 | 7.42 | 154 – 600 |
| 225.4 | 5.57 | 0.17 | 19.44 | 532 92 994 |
| 230.4 | -0.01 | 0.72 | 9.65 | – 196 716 |
| 235.4 | 0.57 | 1.12 | 3.11 | 178 249 415 |
| 240.4 | 1.16 | 1.48 | 4.43 | 259 293 506 |
| 245.4 | 1.56 | 1.79 | 5.18 | 307 328 559 |
| 250.4 | 1.88 | 2.06 | 5.87 | 343 359 607 |
| 255.4 | 2.15 | 2.29 | 6.70 | 374 386 661 |
| 260.4 | 2.37 | 2.49 | 7.97 | 401 411 735 |
| 265.4 | 2.57 | 2.67 | 10.55 | 426 433 862 |
| 270.4 | 2.75 | 2.83 | 20.24 | 448 455 1216 |
| 275.4 | 2.90 | 2.97 | -34.45 | 469 474 – |
| 280.4 | 3.04 | 3.10 | -4.84 | 489 494 – |
| 285.4 | 3.17 | 3.21 | -0.96 | 508 512 – |
| 290.4 | 3.28 | 3.32 | 0.59 | 526 529 223 |
| 295.4 | 3.39 | 3.42 | 1.43 | 544 546 353 |
| 300.4 | 3.49 | 3.51 | 1.96 | 561 563 420 |
| 305.4 | 3.57 | 3.59 | 2.33 | 577 579 466 |
| 310.4 | 3.66 | 3.67 | 2.60 | 594 594 500 |
| 315.4 | 3.73 | 3.74 | 2.80 | 609 610 528 |
| 320.4 | 3.80 | 3.80 | 2.97 | 625 625 552 |
| 325.4 | 3.87 | 3.86 | 3.10 | 640 639 573 |
| 330.4 | 3.93 | 3.92 | 3.21 | 655 654 592 |
| 335.4 | 3.99 | 3.97 | 3.31 | 670 668 610 |
| 340.4 | 4.04 | 4.02 | 3.39 | 684 683 627 |
| 345.4 | 4.09 | 4.07 | 3.46 | 699 697 643 |
| 350.4 | 4.14 | 4.11 | 3.52 | 713 710 658 |
| 355.4 | 4.18 | 4.15 | 3.58 | 727 724 672 |
| 360.4 | 4.23 | 4.19 | 3.63 | 741 738 686 |

Where some of the whole tensor's principal values are negative and others positive the crystal is hyperbolic, and guides light on cones. These are the ranges over which the number of negative values stays the same, leaving out those narrower than 3 cm⁻¹:

| From (cm⁻¹) | To (cm⁻¹) | Signs |
| --- | --- | --- |
| 88 | 93 | one principal value negative |
| 121 | 134 | one principal value negative |
| 176 | 190 | two negative |
| 196 | 201 | two negative |
| 204 | 221 | two negative |
| 226 | 230 | one principal value negative |
| 231 | 234 | one principal value negative |
| 274 | 288 | one principal value negative |

A flat face binds a surface polariton near where ε rises through −1, and a small sphere resonates where it rises through −2. Taking each axis as if it were isotropic, and leaving out crossings that lie within 1 cm⁻¹ of a mode with strength along that axis:

| Axis | ε = −1 (cm⁻¹) | ε = −2 (cm⁻¹) |
| --- | --- | --- |
| x | 98, 132, 200, 215, 229 | 97, 132, 198, 212, 228 |
| y | 162, 171, 190, 193, 217 | 162, 171, 189, 192, 213 |
| z | 206, 228, 285 | 205, 228, 283 |

With a break of under 0.5 cm⁻¹ taken as none, the widest band in which ε is under −1 is 173.9–199.6 cm⁻¹ along x, 202.6–217.5 cm⁻¹ along y and 273.9–285.3 cm⁻¹ along z. Such a band can end within 1 cm⁻¹ of a mode, and so at a crossing that the table leaves out.

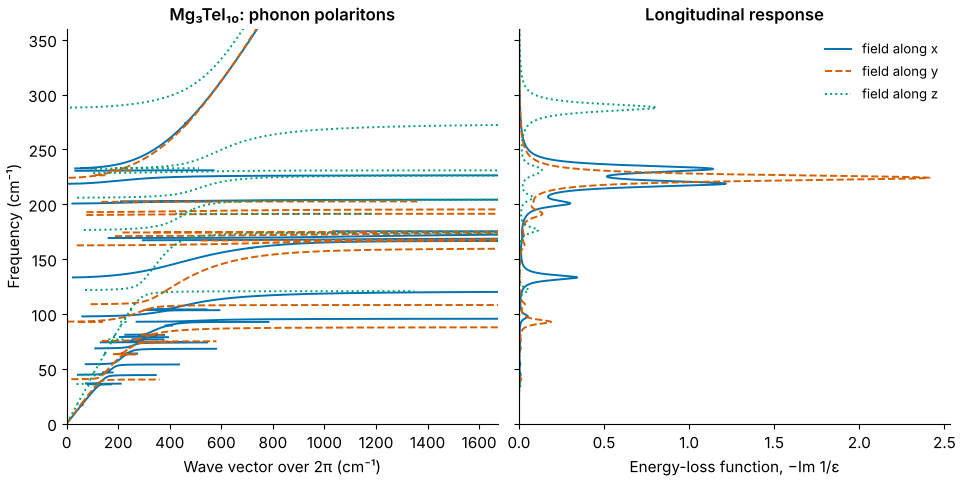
Left: the dispersion of light in polymorph S1 of Mg3TeI10, without damping, for a field along each Cartesian axis. No wave travels where a curve is missing. Right: the energy-loss function with the assumed widths, which peaks at the longitudinal frequencies.

The widest ranges over which it is hyperbolic without a break, on a grid with steps of 0.06 cm⁻¹, are 176–202, 203–224 and 274–288 cm⁻¹.
